# Adsorption of small molecules: Li2Pb3XeO9, polymorph S74

The nominal charges in Li2Pb3XeO9 are Li +1, Pb +4, Xe +4 and O -2.

## Set-up

The slabs are cut from polymorph S74, as DFT relaxed it. Its indices are those of the surface energies.

The adsorption energy is E = E_both − E_slab − E_molecule, which is negative where the molecule binds. It bears on how the crystal takes to air, and on its use as a sensor or a catalyst.

The face is (001), on its best cut. It is the upper side of the (001) slab, whose other side differs and isn't searched. It is in a slab of 120 atoms whose surface cell is 10.22 by 13.49 Å at 89.4°, with one molecule in it. The sites are searched in PET-MAD, an open machine-learned potential trained on r²SCAN, with the D3 dispersion correction added. In each try the molecule is turned at random, lowered at a random place until it touches, and relaxed together with 5 of the slab's atoms. Those over 4 Å under the top are held. So are the magnetic atoms and their nearest neighbours, out to 1.15 times each one's shortest distance, where PET-OMat had relaxed them, since PET-MAD has no spin. Any binding to them is therefore unsure, in either direction. Water is also started split, as OH and H. A molecule counts as split if its own bonds have changed. After each try the molecule is taken away and the face relaxed again. If that lies over 0.05 eV under the clean face, the molecule has also set off a change of the face, and E_slab is the changed face's energy. A try doesn't count if it gains over 6 eV, if it only swaps an H with the slab, or if the molecule or a piece of it ends over 4.5 Å from the slab.

## The search

PET-MAD returned −635.6915 eV for the clean slab, and the following for the molecules alone.

| Molecule | Energy (eV) | Bonds (Å) |
| --- | --- | --- |
| H₂O | −15.3019 | O–H 0.96, O–H 0.96 |
| CO₂ | −24.7570 | C–O 1.16, C–O 1.16 |
| CO | −16.0395 | O–C 1.13 |
| NH₃ | −20.7768 | N–H 1.01, N–H 1.01, N–H 1.01 |

### H₂O

The contacts are the shortest distance from each of the molecule's elements to the slab, and name the molecule's atom first. The height is its mean above the face's outermost atom.

| Started | Ended | Energy (eV) | E_slab (eV) | Adsorption energy (eV) | Its bonds (Å) | Closest contacts (Å) | Height (Å) | Face's largest move (Å) | Counts |
| --- | --- | --- | --- | --- | --- | --- | --- | --- | --- |
| whole | whole | −651.1476 | −635.6915 | −0.154 | O–H 0.96, O–H 0.96 | H–O 2.15, O–O 2.89 | −1.86 | 0.43 | yes |
| whole | whole | −651.1267 | −635.6915 | −0.133 | O–H 0.96, O–H 0.96 | H–O 2.30, O–O 3.12 | −1.01 | 0.58 | yes |
| whole | whole | −651.1201 | −635.6915 | −0.127 | O–H 0.96, O–H 0.96 | H–O 2.33, O–O 3.12 | −0.89 | 0.45 | yes |
| whole | whole | −651.1004 | −635.6915 | −0.107 | O–H 0.96, O–H 0.96 | H–O 2.21, O–O 3.17 | −0.17 | 0.33 | yes |
| whole | whole | −651.0961 | −635.6915 | −0.103 | O–H 0.96, O–H 0.96 | H–O 2.25, O–O 3.21 | −0.50 | 1.15 | yes |
| whole | whole | −651.0912 | −635.6915 | −0.098 | O–H 0.96, O–H 0.96 | H–O 2.19, O–O 3.13 | −0.26 | 0.43 | yes |
| split | whole | −651.0647 | −635.6915 | −0.071 | O–H 0.96, O–H 0.96 | H–O 2.71, O–O 3.16 | −0.52 | 0.39 | yes |
| whole | whole | −651.0482 | −635.6915 | −0.055 | O–H 0.96, O–H 0.96 | H–Xe 3.73, O–Xe 4.20 | 1.74 | 0.31 | yes |
| split | whole | −651.0481 | −635.6915 | −0.055 | O–H 0.96, O–H 0.96 | H–O 3.46, O–Xe 3.86 | −1.11 | 5.05 | yes, though still falling |
| whole | whole | −651.0367 | −635.6915 | −0.043 | O–H 0.96, O–H 0.96 | H–Xe 3.51, O–Xe 4.14 | 1.38 | 0.32 | yes |
| whole | whole | −651.0195 | −635.6915 | −0.026 | O–H 0.96, O–H 0.96 | H–O 3.16, O–Xe 3.65 | −0.08 | 0.54 | yes |
| split | whole | −651.0137 | −635.6915 | −0.020 | O–H 0.96, O–H 0.96 | H–Xe 3.41, O–Xe 3.74 | 0.02 | 1.03 | yes |
| whole | whole | −651.0061 | −635.6915 | −0.013 | O–H 0.96, O–H 0.96 | H–Xe 3.50, O–Xe 3.84 | 1.31 | 1.02 | yes |
| whole | whole | −650.9992 | −635.6915 | −0.006 | O–H 0.96, O–H 0.96 | H–Xe 3.40, O–Xe 3.91 | 0.46 | 0.71 | yes |
| whole | whole | −650.9991 | −635.6915 | −0.006 | O–H 0.96, O–H 0.96 | H–Xe 3.30, O–Xe 3.86 | 0.33 | 0.59 | yes |
| whole | whole | −650.9981 | −635.6915 | −0.005 | O–H 0.96, O–H 0.96 | H–Xe 3.64, O–Xe 4.04 | 1.29 | 0.85 | yes |
| whole | whole | −650.9960 | −635.6915 | −0.003 | O–H 0.96, O–H 0.96 | H–O 3.12, O–Xe 3.66 | −0.07 | 0.56 | yes |
| split | whole | −650.9959 | −635.6915 | −0.002 | O–H 0.96, O–H 0.96 | H–Xe 3.36, O–Xe 3.82 | 0.55 | 0.51 | yes |
| split | whole | −650.9508 | −635.6915 | 0.043 | O–H 0.96, O–H 0.96 | H–O 3.13, O–Xe 3.64 | −0.67 | 0.81 | yes, though still falling |
| split | split | −650.2058 | −635.6915 | 0.788 | O–H 0.98 | H–O 1.00, O–O 1.50 | −3.43 | 0.51 | yes |
| split | split | −650.1708 | −635.6915 | 0.823 | O–H 0.97 | H–O 1.00, O–O 1.47 | −2.77 | 1.09 | yes |
| split | split | −649.8209 | −635.6915 | 1.173 | O–H 0.97 | H–O 1.00, O–O 1.57 | −2.79 | 1.34 | yes |
| split | split | −649.6308 | −635.6915 | 1.363 | O–H 0.97 | H–O 1.00, O–O 1.74 | −3.15 | 1.02 | yes |
| split | split | −649.3658 | −635.6915 | 1.628 | O–H 0.97 | H–O 0.98, O–Xe 2.15 | −2.59 | 1.56 | yes |
| split | split | −648.6503 | −635.6915 | 2.343 | O–H 0.98 | H–O 0.99, O–Xe 2.51 | −2.21 | 0.76 | yes, though still falling |
| split | split | −648.2794 | −635.6915 | 2.714 | O–H 0.97 | H–O 0.99, O–Xe 2.37 | −0.98 | 0.41 | yes, though still falling |
| split | split | −648.0057 | −635.6915 | 2.988 | O–H 0.99 | H–O 0.99, O–Xe 3.05 | −0.84 | 0.83 | yes, though still falling |
| split | split | −647.5334 | −635.6915 | 3.460 | O–H 0.97 | O–O 1.56, H–Xe 1.92 | −2.55 | 0.96 | yes, though still falling |

### CO₂

| Started | Ended | Energy (eV) | E_slab (eV) | Adsorption energy (eV) | Its bonds (Å) | Closest contacts (Å) | Height (Å) | Face's largest move (Å) | Counts |
| --- | --- | --- | --- | --- | --- | --- | --- | --- | --- |
| whole | whole | −660.7068 | −635.6915 | −0.258 | C–O 1.16, C–O 1.16 | C–O 3.04, O–O 3.11 | 0.21 | 0.76 | yes |
| whole | whole | −660.6996 | −635.6915 | −0.251 | C–O 1.16, C–O 1.16 | O–O 2.92, C–O 3.18 | −0.84 | 0.45 | yes |
| whole | whole | −660.6978 | −635.6915 | −0.249 | C–O 1.16, C–O 1.16 | C–O 3.04, O–O 3.06 | 0.17 | 0.34 | yes |
| whole | whole | −660.6695 | −635.6915 | −0.221 | C–O 1.16, C–O 1.16 | O–O 3.09, C–O 3.61 | 0.59 | 0.57 | yes |
| whole | whole | −660.6654 | −635.6915 | −0.217 | C–O 1.16, C–O 1.16 | O–O 3.15, C–O 4.03 | 0.30 | 0.43 | yes |
| whole | whole | −660.6559 | −635.6915 | −0.207 | C–O 1.16, C–O 1.16 | O–Xe 3.81, C–Xe 3.94 | 1.18 | 1.06 | yes |
| whole | whole | −660.6506 | −635.6915 | −0.202 | C–O 1.16, C–O 1.16 | O–O 3.31, C–O 3.47 | −0.44 | 0.45 | yes |
| whole | whole | −660.6493 | −635.6915 | −0.201 | C–O 1.16, C–O 1.16 | C–Xe 3.82, O–Xe 3.90 | 1.38 | 0.32 | yes |
| whole | whole | −660.6458 | −635.6915 | −0.197 | C–O 1.16, C–O 1.16 | O–Xe 3.80, C–Xe 3.91 | 1.46 | 0.73 | yes |
| whole | whole | −660.6439 | −635.6915 | −0.195 | C–O 1.16, C–O 1.16 | C–Xe 3.94, O–Xe 3.96 | 1.95 | 0.23 | yes |
| whole | whole | −660.6371 | −635.6915 | −0.189 | C–O 1.16, C–O 1.16 | O–Xe 3.72, C–Xe 3.78 | 0.61 | 0.53 | yes |
| whole | whole | −660.6254 | −635.6915 | −0.177 | C–O 1.16, C–O 1.16 | O–Xe 3.80, C–Xe 3.97 | 0.87 | 0.51 | yes |
| whole | whole | −660.6245 | −635.6915 | −0.176 | C–O 1.16, C–O 1.16 | O–Xe 3.76, C–Xe 3.85 | 1.25 | 0.50 | yes |
| whole | whole | −660.6042 | −635.6915 | −0.156 | C–O 1.16, C–O 1.16 | O–Xe 3.59, C–Xe 4.00 | 0.68 | 0.47 | yes |

### CO

| Started | Ended | Energy (eV) | E_slab (eV) | Adsorption energy (eV) | Its bonds (Å) | Closest contacts (Å) | Height (Å) | Face's largest move (Å) | Counts |
| --- | --- | --- | --- | --- | --- | --- | --- | --- | --- |
| whole | whole | −651.8495 | −635.6915 | −0.119 | O–C 1.13 | C–O 3.12, O–O 3.49 | 0.47 | 0.27 | yes |
| whole | whole | −651.8347 | −635.6915 | −0.104 | O–C 1.12 | O–Xe 4.06, C–Xe 4.18 | 1.54 | 0.62 | yes |
| whole | whole | −651.8322 | −635.6915 | −0.101 | O–C 1.12 | O–Xe 4.14, C–Xe 4.18 | 2.17 | 0.13 | yes |
| whole | whole | −651.8312 | −635.6915 | −0.100 | O–C 1.12 | O–Xe 4.18, C–Xe 4.51 | 1.87 | 1.25 | yes |
| whole | whole | −651.8253 | −635.6915 | −0.094 | O–C 1.13 | C–O 3.33, O–O 3.83 | 0.73 | 0.23 | yes |
| whole | whole | −651.8135 | −635.6915 | −0.083 | O–C 1.12 | O–Xe 4.33, C–Xe 4.38 | 2.08 | 0.72 | yes |
| whole | whole | −651.7994 | −635.6915 | −0.068 | O–C 1.13 | O–Xe 4.05, C–Xe 4.11 | 1.86 | 0.37 | yes |
| whole | whole | −651.7977 | −635.6915 | −0.067 | O–C 1.13 | C–O 3.32, O–Xe 3.67 | −0.30 | 0.52 | yes |
| whole | whole | −651.7952 | −635.6915 | −0.064 | O–C 1.13 | C–Xe 4.01, O–Xe 4.03 | 1.07 | 0.52 | yes |
| whole | whole | −651.7907 | −635.6915 | −0.060 | O–C 1.13 | C–O 3.28, O–O 3.44 | −0.53 | 0.38 | yes |
| whole | whole | −651.7739 | −635.6915 | −0.043 | O–C 1.13 | O–O 3.12, C–O 3.56 | −0.78 | 0.50 | yes |
| whole | whole | −651.7726 | −635.6915 | −0.042 | O–C 1.13 | C–O 3.76, O–Xe 3.99 | 0.37 | 0.39 | yes |
| whole | whole | −651.7636 | −635.6915 | −0.033 | O–C 1.13 | O–Xe 4.04, C–Xe 4.15 | 1.24 | 0.56 | yes |
| whole | whole | −651.7574 | −635.6915 | −0.026 | O–C 1.13 | C–Xe 4.03, O–Xe 4.07 | 1.07 | 0.68 | yes |

### NH₃

| Started | Ended | Energy (eV) | E_slab (eV) | Adsorption energy (eV) | Its bonds (Å) | Closest contacts (Å) | Height (Å) | Face's largest move (Å) | Counts |
| --- | --- | --- | --- | --- | --- | --- | --- | --- | --- |
| whole | whole | −656.7414 | −635.6915 | −0.273 | N–H 1.01, N–H 1.01, N–H 1.01 | H–O 2.24, N–O 2.30 | −1.51 | 0.65 | yes |
| whole | whole | −656.6178 | −635.6915 | −0.149 | N–H 1.01, N–H 1.01, N–H 1.01 | H–O 2.33, N–O 2.48 | −0.88 | 0.46 | yes |
| whole | whole | −656.6073 | −635.6915 | −0.139 | N–H 1.01, N–H 1.01, N–H 1.01 | H–O 2.37, N–O 2.51 | −0.73 | 0.38 | yes |
| whole | whole | −656.6056 | −635.6915 | −0.137 | N–H 1.01, N–H 1.01, N–H 1.01 | H–O 2.41, N–O 3.02 | −1.49 | 0.53 | yes |
| whole | whole | −656.5412 | −635.6915 | −0.073 | N–H 1.01, N–H 1.01, N–H 1.01 | H–O 2.97, N–Xe 3.82 | 0.08 | 0.40 | yes |
| whole | whole | −656.5340 | −635.6915 | −0.066 | N–H 1.01, N–H 1.01, N–H 1.01 | H–O 3.15, N–Xe 3.79 | 0.98 | 0.50 | yes |
| whole | whole | −656.5320 | −635.6915 | −0.064 | N–H 1.01, N–H 1.01, N–H 1.01 | H–O 2.29, N–O 2.61 | −1.67 | 0.64 | yes |
| whole | whole | −656.5186 | −635.6915 | −0.050 | N–H 1.01, N–H 1.01, N–H 1.01 | H–Xe 3.37, N–Xe 3.76 | 1.40 | 0.58 | yes |
| whole | whole | −656.5088 | −635.6915 | −0.040 | N–H 1.01, N–H 1.01, N–H 1.01 | H–Xe 3.39, N–Xe 3.84 | 1.37 | 0.54 | yes |
| whole | whole | −656.4981 | −635.6915 | −0.030 | N–H 1.01, N–H 1.01, N–H 1.01 | H–Xe 3.27, N–Xe 3.90 | 1.39 | 0.57 | yes |
| whole | whole | −656.4976 | −635.6915 | −0.029 | N–H 1.01, N–H 1.01, N–H 1.01 | H–Xe 3.71, N–Xe 4.29 | 0.76 | 0.91 | yes |
| whole | whole | −656.4969 | −635.6915 | −0.029 | N–H 1.01, N–H 1.01, N–H 1.01 | H–Xe 3.44, N–Xe 4.00 | 0.89 | 0.99 | yes |
| whole | whole | −656.4870 | −635.6915 | −0.019 | N–H 1.01, N–H 1.01, N–H 1.01 | H–Xe 3.44, N–Xe 3.71 | 1.92 | 0.70 | yes |
| whole | whole | −656.4799 | −635.6915 | −0.012 | N–H 1.01, N–H 1.01, N–H 1.01 | H–Xe 3.44, N–Xe 4.07 | 0.23 | 1.16 | yes |

For the most strongly bound try, NH₃, E = −656.7414 − (−635.6915) − (−20.7768) = −0.273 eV. The whole search took 11 minutes on a machine with 60 CPU cores.

## Result

| Molecule | PET-MAD (eV) | Closest contacts (Å) |
| --- | --- | --- |
| NH₃ | −0.27 | H–O 2.24, N–O 2.30 |
| CO₂ | −0.26 | C–O 3.04, O–O 3.11 |
| H₂O | −0.15 | H–O 2.15, O–O 2.89 |
| CO | −0.12 | C–O 3.12, O–O 3.49 |
| H₂O, split | 0.79 | H–O 1.00, O–O 1.50 |

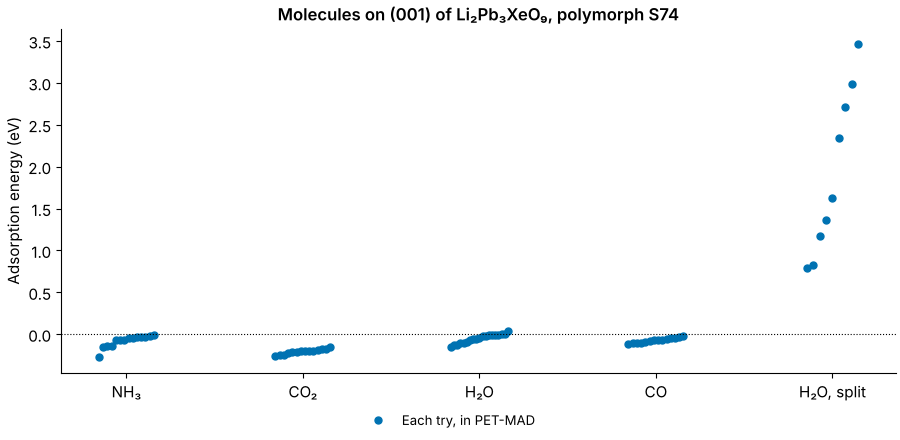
The adsorption energy at the end of each try that counts. Below zero the molecule is bound.

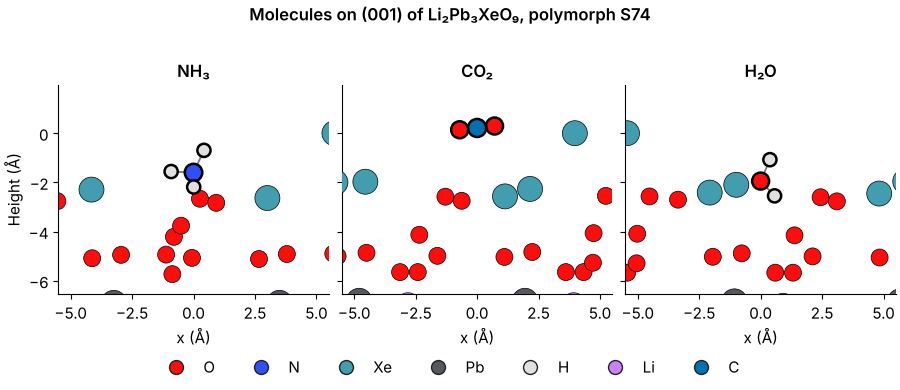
The geometries of the most strongly bound molecules in PET-MAD, seen along y, with a slice of the slab 7.2 Å deep. The molecule's atoms have heavy outlines and are drawn in front, and heights are from the face's outermost atom, which can lie outside the slice.

## Limits

These are static energies at 0 K for one molecule in each cell, with no zero-point energy or entropy. No barrier to splitting was calculated, and a search from random starts can miss the lowest site. Molecules with a spin, such as O₂, were left out, as PET-MAD has none. CO₂ was only started straight, and its lowest try stayed nearly so. Bent and bonded to the face, it might bind far more strongly. Spin–orbit coupling is left out, though it is strong in Pb. No try has a value in DFT, so these have no error bar.

## Warnings and later runs

These are from the report's output for this calculation, and apply here too.

PET-MAD usually overbinds CO₂. On other faces, DFT bound it more weakly in 95% of 257 checks, by a median of 0.15 eV, or 28%.
